# Raman spectrum: Mg5Sb4S2O9, polymorph S1

The nominal charges in Mg5Sb4S2O9 are Mg +2, Sb +3, S -2 and O -2.

## The Raman tensors

A vibration scatters light if it changes the polarisability. The modes are from r²SCAN+rVV10. Third-order perturbation theory in r²SCAN, in our DFT code, gives how a shift of each atom changes the cell's polarisability. It also gives an estimate of its own error.

It returned these slopes of the polarisability in Å², for a shift of each atom along each axis, and 0.185 Å² as its estimate of any one's error. They were then made to sum to zero over the atoms, and averaged over the symmetry.

| Atom | Shift | xx | yy | zz | yz | xz | xy |
| --- | --- | --- | --- | --- | --- | --- | --- |
| O1 | x | -1.0214 | -1.8854 | -1.1246 | 0.3151 | 0.6583 | -0.6808 |
| O1 | y | -4.5140 | -8.6975 | -4.6715 | 3.0008 | 0.3409 | -1.0093 |
| O1 | z | 0.6482 | 3.9033 | 2.0979 | -1.0875 | -1.2281 | 0.7524 |
| O2 | x | -5.7370 | -4.5029 | -6.3318 | 1.4161 | -3.6104 | -0.1404 |
| O2 | y | -2.8490 | -3.4360 | -2.4084 | -1.2074 | 1.0015 | -1.4563 |
| O2 | z | -5.3610 | -4.5999 | -7.0793 | 1.5992 | -3.8418 | 0.4911 |
| O3 | x | -6.2263 | -4.6954 | -3.0083 | 2.2785 | -0.4381 | -2.7795 |
| O3 | y | -4.3778 | -7.3214 | -4.3655 | 2.3853 | -0.6555 | -3.3247 |
| O3 | z | -0.7156 | -0.5749 | -1.6434 | -0.1779 | 0.1351 | 0.1156 |
| O4 | x | 3.4631 | 3.6855 | 1.8763 | 1.2600 | -1.7785 | -2.0132 |
| O4 | y | -5.8100 | -6.2136 | -3.3522 | -0.4967 | 1.2025 | 1.9042 |
| O4 | z | -2.9451 | -1.9223 | -1.1876 | -0.2674 | 0.2721 | 1.7303 |
| O5 | x | 1.0825 | 2.0448 | 3.2719 | -1.2040 | 0.4398 | -1.2573 |
| O5 | y | -1.9497 | -5.4839 | -5.8263 | 0.2877 | -0.6255 | 0.8969 |
| O5 | z | -1.0581 | -4.0213 | -6.5078 | -0.2487 | 0.4357 | 0.5917 |
| O6 | x | -1.5940 | -3.2633 | -2.1479 | -1.9607 | -0.3244 | 0.6578 |
| O6 | y | 4.4551 | 8.0279 | 2.2247 | 3.5500 | -0.2583 | -0.8979 |
| O6 | z | 0.5690 | 2.1668 | 0.1884 | 1.8150 | -0.8346 | -0.9445 |
| O7 | x | 0.8117 | -1.2058 | -2.6877 | 0.2138 | -0.0381 | 0.4913 |
| O7 | y | 1.2258 | 2.5465 | 1.6349 | 1.2910 | -0.1454 | -1.0143 |
| O7 | z | 7.0857 | 4.7180 | 7.3103 | 3.1710 | -2.9894 | -1.8517 |
| O8 | x | -2.2183 | -4.2718 | -5.3697 | 2.1572 | -1.6004 | 1.3887 |
| O8 | y | 3.7511 | 7.9860 | 6.5446 | -4.6718 | 2.3527 | -1.7022 |
| O8 | z | -2.5440 | -2.7231 | -4.7063 | 2.1689 | -2.7108 | -0.1659 |
| O9 | x | 6.2860 | 4.7371 | 2.5961 | 0.5990 | -0.0201 | 0.5993 |
| O9 | y | 5.3667 | 8.2181 | 3.6020 | 0.8272 | -0.5042 | 0.5435 |
| O9 | z | 0.1976 | -0.1756 | 1.6978 | 2.2405 | -0.9935 | -0.3123 |
| O10 | x | 2.2183 | 4.2718 | 5.3697 | -2.1572 | 1.6004 | -1.3887 |
| O10 | y | -3.7511 | -7.9860 | -6.5446 | 4.6718 | -2.3527 | 1.7022 |
| O10 | z | 2.5440 | 2.7231 | 4.7063 | -2.1689 | 2.7108 | 0.1659 |
| O11 | x | -6.2860 | -4.7371 | -2.5961 | -0.5990 | 0.0201 | -0.5993 |
| O11 | y | -5.3667 | -8.2181 | -3.6020 | -0.8272 | 0.5042 | -0.5435 |
| O11 | z | -0.1976 | 0.1756 | -1.6978 | -2.2405 | 0.9935 | 0.3123 |
| O12 | x | 1.5940 | 3.2633 | 2.1479 | 1.9607 | 0.3244 | -0.6578 |
| O12 | y | -4.4551 | -8.0279 | -2.2247 | -3.5500 | 0.2583 | 0.8979 |
| O12 | z | -0.5690 | -2.1668 | -0.1884 | -1.8150 | 0.8346 | 0.9445 |
| O13 | x | -0.8117 | 1.2058 | 2.6877 | -0.2138 | 0.0381 | -0.4913 |
| O13 | y | -1.2258 | -2.5465 | -1.6349 | -1.2910 | 0.1454 | 1.0143 |
| O13 | z | -7.0857 | -4.7180 | -7.3103 | -3.1710 | 2.9894 | 1.8517 |
| O14 | x | 1.0214 | 1.8854 | 1.1246 | -0.3151 | -0.6583 | 0.6808 |
| O14 | y | 4.5140 | 8.6975 | 4.6715 | -3.0008 | -0.3409 | 1.0093 |
| O14 | z | -0.6482 | -3.9033 | -2.0979 | 1.0875 | 1.2281 | -0.7524 |
| O15 | x | -3.4631 | -3.6855 | -1.8763 | -1.2600 | 1.7785 | 2.0132 |
| O15 | y | 5.8100 | 6.2136 | 3.3522 | 0.4967 | -1.2025 | -1.9042 |
| O15 | z | 2.9451 | 1.9223 | 1.1876 | 0.2674 | -0.2721 | -1.7303 |
| O16 | x | -1.0825 | -2.0448 | -3.2719 | 1.2040 | -0.4398 | 1.2573 |
| O16 | y | 1.9497 | 5.4839 | 5.8263 | -0.2877 | 0.6255 | -0.8969 |
| O16 | z | 1.0581 | 4.0213 | 6.5078 | 0.2487 | -0.4357 | -0.5917 |
| O17 | x | 5.7370 | 4.5029 | 6.3318 | -1.4161 | 3.6104 | 0.1404 |
| O17 | y | 2.8490 | 3.4360 | 2.4084 | 1.2074 | -1.0015 | 1.4563 |
| O17 | z | 5.3610 | 4.5999 | 7.0793 | -1.5992 | 3.8418 | -0.4911 |
| O18 | x | 6.2263 | 4.6954 | 3.0083 | -2.2785 | 0.4381 | 2.7795 |
| O18 | y | 4.3778 | 7.3214 | 4.3655 | -2.3853 | 0.6555 | 3.3247 |
| O18 | z | 0.7156 | 0.5749 | 1.6434 | 0.1779 | -0.1351 | -0.1156 |
| Mg1 | x | 0.0000 | 0.0000 | 0.0000 | 0.0000 | 0.0000 | 0.0000 |
| Mg1 | y | 0.0000 | 0.0000 | 0.0000 | 0.0000 | 0.0000 | 0.0000 |
| Mg1 | z | 0.0000 | 0.0000 | 0.0000 | 0.0000 | 0.0000 | 0.0000 |
| Mg2 | x | -3.3751 | 0.0557 | -2.0301 | 2.1773 | -0.5989 | 0.7128 |
| Mg2 | y | 2.1656 | 0.2779 | -0.3190 | 0.0188 | -1.6714 | -0.0595 |
| Mg2 | z | 1.6347 | -1.1054 | 0.0775 | -0.7988 | 0.9336 | 1.0230 |
| Mg3 | x | 1.2331 | -1.0948 | -1.0305 | -0.0257 | -0.9108 | -1.2385 |
| Mg3 | y | -1.8176 | 0.5199 | -0.3445 | 0.4756 | -0.7180 | 1.0099 |
| Mg3 | z | -0.9054 | 0.1835 | -0.8660 | -1.8179 | -0.2392 | 1.0278 |
| Mg4 | x | 1.3279 | 0.9234 | 1.4034 | -1.5051 | 0.1699 | -0.6495 |
| Mg4 | y | 0.3909 | -0.3102 | 0.8789 | 0.0787 | -0.0887 | -0.3875 |
| Mg4 | z | -0.1328 | -1.4751 | 1.2328 | -0.7114 | -1.2626 | -0.8776 |
| Mg5 | x | -0.4481 | -1.1842 | -0.4695 | 0.1484 | 0.3648 | 1.3912 |
| Mg5 | y | -1.7745 | -1.8383 | -2.2519 | -0.4695 | -0.7563 | -0.1897 |
| Mg5 | z | -1.3506 | -0.9166 | 0.8285 | -0.4249 | -1.4479 | -1.1410 |
| Mg6 | x | 0.0000 | 0.0000 | 0.0000 | 0.0000 | 0.0000 | 0.0000 |
| Mg6 | y | 0.0000 | 0.0000 | 0.0000 | 0.0000 | 0.0000 | 0.0000 |
| Mg6 | z | 0.0000 | 0.0000 | 0.0000 | 0.0000 | 0.0000 | 0.0000 |
| Mg7 | x | -1.3279 | -0.9234 | -1.4034 | 1.5051 | -0.1699 | 0.6495 |
| Mg7 | y | -0.3909 | 0.3102 | -0.8789 | -0.0787 | 0.0887 | 0.3875 |
| Mg7 | z | 0.1328 | 1.4751 | -1.2328 | 0.7114 | 1.2626 | 0.8776 |
| Mg8 | x | 0.4481 | 1.1842 | 0.4695 | -0.1484 | -0.3648 | -1.3912 |
| Mg8 | y | 1.7745 | 1.8383 | 2.2519 | 0.4695 | 0.7563 | 0.1897 |
| Mg8 | z | 1.3506 | 0.9166 | -0.8285 | 0.4249 | 1.4479 | 1.1410 |
| Mg9 | x | 3.3751 | -0.0557 | 2.0301 | -2.1773 | 0.5989 | -0.7128 |
| Mg9 | y | -2.1656 | -0.2779 | 0.3190 | -0.0188 | 1.6714 | 0.0595 |
| Mg9 | z | -1.6347 | 1.1054 | -0.0775 | 0.7988 | -0.9336 | -1.0230 |
| Mg10 | x | -1.2331 | 1.0948 | 1.0305 | 0.0257 | 0.9108 | 1.2385 |
| Mg10 | y | 1.8176 | -0.5199 | 0.3445 | -0.4756 | 0.7180 | -1.0099 |
| Mg10 | z | 0.9054 | -0.1835 | 0.8660 | 1.8179 | 0.2392 | -1.0278 |
| S1 | x | 15.9944 | 2.6105 | 3.4224 | -2.2057 | -4.1898 | 1.9344 |
| S1 | y | -0.3327 | 7.2688 | 3.2624 | -4.3734 | -0.7810 | 3.0045 |
| S1 | z | -10.1796 | -6.3942 | -14.2277 | 3.2213 | 2.5025 | -3.4722 |
| S2 | x | -8.7295 | -3.5386 | -1.0115 | 0.7075 | -2.9626 | -5.5779 |
| S2 | y | -4.5684 | -11.5276 | -6.8942 | 2.4940 | 0.1288 | -1.6215 |
| S2 | z | 0.6280 | 2.2148 | -2.7105 | -5.6127 | 0.3622 | -2.0604 |
| S3 | x | -15.9944 | -2.6105 | -3.4224 | 2.2057 | 4.1898 | -1.9344 |
| S3 | y | 0.3327 | -7.2688 | -3.2624 | 4.3734 | 0.7810 | -3.0045 |
| S3 | z | 10.1796 | 6.3942 | 14.2277 | -3.2213 | -2.5025 | 3.4722 |
| S4 | x | 8.7295 | 3.5386 | 1.0115 | -0.7075 | 2.9626 | 5.5779 |
| S4 | y | 4.5684 | 11.5276 | 6.8942 | -2.4940 | -0.1288 | 1.6215 |
| S4 | z | -0.6280 | -2.2148 | 2.7105 | 5.6127 | -0.3622 | 2.0604 |
| Sb1 | x | 2.9007 | 1.6042 | -0.7314 | -0.6407 | 1.9110 | 5.6851 |
| Sb1 | y | 15.0412 | 28.7851 | 27.8576 | -11.4303 | 4.6468 | 1.9796 |
| Sb1 | z | 3.6210 | -2.2910 | 7.0251 | 9.4069 | -1.5315 | -0.1935 |
| Sb2 | x | -28.9838 | -7.6078 | -2.9596 | 2.5071 | -3.5967 | 0.7244 |
| Sb2 | y | -2.0469 | -3.8538 | -3.8401 | -6.6407 | 4.1021 | -5.5399 |
| Sb2 | z | -8.3452 | -7.7992 | -19.4335 | -3.8989 | 1.2303 | 4.4452 |
| Sb3 | x | 14.1797 | 5.1950 | 7.6826 | 4.9869 | 8.7023 | -5.6512 |
| Sb3 | y | -14.8325 | -21.9384 | -9.3101 | 6.2828 | 4.9392 | 1.9480 |
| Sb3 | z | 11.2552 | 9.3162 | 21.3910 | -6.8371 | 4.6274 | 6.5999 |
| Sb4 | x | 1.7147 | -0.8328 | 5.6624 | -3.8532 | 3.9614 | 10.0427 |
| Sb4 | y | 23.2119 | 24.8292 | 17.6259 | -1.4192 | -1.4316 | -2.1148 |
| Sb4 | z | 8.3547 | 5.5615 | 6.1547 | 3.8527 | 5.6644 | -4.9526 |
| Sb5 | x | 28.9838 | 7.6078 | 2.9596 | -2.5071 | 3.5967 | -0.7244 |
| Sb5 | y | 2.0469 | 3.8538 | 3.8401 | 6.6407 | -4.1021 | 5.5399 |
| Sb5 | z | 8.3452 | 7.7992 | 19.4335 | 3.8989 | -1.2303 | -4.4452 |
| Sb6 | x | -2.9007 | -1.6042 | 0.7314 | 0.6407 | -1.9110 | -5.6851 |
| Sb6 | y | -15.0412 | -28.7851 | -27.8576 | 11.4303 | -4.6468 | -1.9796 |
| Sb6 | z | -3.6210 | 2.2910 | -7.0251 | -9.4069 | 1.5315 | 0.1935 |
| Sb7 | x | -1.7147 | 0.8328 | -5.6624 | 3.8532 | -3.9614 | -10.0427 |
| Sb7 | y | -23.2119 | -24.8292 | -17.6259 | 1.4192 | 1.4316 | 2.1148 |
| Sb7 | z | -8.3547 | -5.5615 | -6.1547 | -3.8527 | -5.6644 | 4.9526 |
| Sb8 | x | -14.1797 | -5.1950 | -7.6826 | -4.9869 | -8.7023 | 5.6512 |
| Sb8 | y | 14.8325 | 21.9384 | 9.3101 | -6.2828 | -4.9392 | -1.9480 |
| Sb8 | z | -11.2552 | -9.3162 | -21.3910 | 6.8371 | -4.6274 | -6.5999 |

Summing over the atoms with a mode's eigenvector, over the roots of the masses, gives its Raman tensor, in Å²/√amu. A degenerate mode has one for each partner.

| cm⁻¹ | Symmetry | xx | yy | zz | yz | xz | xy |
| --- | --- | --- | --- | --- | --- | --- | --- |
| 59.1 | Ag | 0.626 | 0.308 | -0.487 | -0.233 | -0.149 | -0.108 |
| 71.0 | Ag | -0.166 | -0.072 | -0.485 | -0.095 | -0.365 | 0.533 |
| 76.1 | Ag | 0.637 | -0.636 | -0.384 | 0.374 | -0.151 | 0.042 |
| 85.0 | Ag | 0.009 | 0.004 | -0.448 | 0.089 | -0.273 | -0.590 |
| 92.4 | Ag | -0.827 | 0.282 | 0.541 | 0.085 | 0.016 | -0.130 |
| 95.4 | Ag | -0.079 | 0.495 | -0.087 | -0.772 | 0.016 | 0.477 |
| 110.4 | Ag | -1.092 | -0.447 | 0.256 | 0.076 | 0.531 | -0.149 |
| 114.0 | Ag | -0.505 | 0.234 | 0.815 | 0.113 | 0.313 | 0.647 |
| 117.4 | Ag | -1.981 | -0.204 | -0.552 | 0.247 | 0.110 | 0.460 |
| 119.9 | Ag | 1.400 | 0.002 | 1.001 | 0.461 | 0.896 | -0.592 |
| 128.0 | Ag | -1.764 | -1.309 | -0.249 | 1.495 | -0.929 | 0.135 |
| 143.5 | Ag | -0.004 | -0.367 | 1.003 | -0.336 | 0.417 | 0.313 |
| 152.8 | Ag | 3.063 | -0.036 | -0.282 | -0.128 | -0.245 | 0.362 |
| 162.0 | Ag | 0.346 | -1.773 | -1.533 | 0.715 | -0.455 | 0.079 |
| 172.6 | Ag | 1.691 | 2.070 | 2.094 | -0.259 | 0.061 | -0.263 |
| 179.4 | Ag | -1.752 | -0.348 | -1.873 | -0.530 | 0.284 | 0.036 |
| 195.6 | Ag | 0.151 | -1.315 | -0.127 | 0.494 | 0.266 | -0.409 |
| 201.5 | Ag | 0.164 | -0.054 | 0.606 | 0.144 | -0.051 | 0.167 |
| 214.4 | Ag | 1.436 | 0.400 | 0.285 | 0.253 | 0.243 | -0.076 |
| 224.0 | Ag | -0.447 | -0.941 | -0.036 | 0.754 | -0.399 | 0.014 |
| 235.3 | Ag | -2.593 | -1.860 | -1.995 | 0.529 | -0.163 | 0.247 |
| 251.7 | Ag | 0.860 | 2.024 | 1.417 | -0.928 | -0.047 | -0.345 |
| 257.2 | Ag | -0.038 | 0.133 | -0.027 | -0.063 | -0.099 | -0.152 |
| 264.0 | Ag | -0.198 | -0.192 | 0.045 | -0.189 | -0.019 | -0.464 |
| 272.5 | Ag | -0.834 | -0.236 | -0.194 | 0.198 | -0.423 | 0.440 |
| 292.5 | Ag | -0.740 | -0.149 | -0.647 | -0.427 | -0.846 | -0.366 |
| 297.0 | Ag | 0.230 | 0.487 | 0.672 | -0.204 | 0.094 | -0.134 |
| 308.5 | Ag | -0.023 | 0.462 | -0.071 | 0.184 | 0.255 | 0.331 |
| 313.1 | Ag | -1.402 | -0.441 | -0.303 | -1.064 | -0.772 | -0.690 |
| 326.5 | Ag | -0.399 | -0.045 | -0.045 | 0.414 | 0.302 | 0.069 |
| 336.5 | Ag | 1.567 | 1.454 | 1.965 | -0.357 | -0.025 | 0.444 |
| 343.7 | Ag | 1.330 | 0.971 | 1.753 | -0.429 | -0.744 | 1.047 |
| 359.4 | Ag | 0.678 | 0.064 | 0.407 | 0.093 | 0.239 | -0.531 |
| 362.3 | Ag | 2.283 | 1.204 | 2.267 | -0.702 | -0.309 | 0.435 |
| 366.3 | Ag | 2.370 | 1.832 | 2.218 | -1.437 | -0.370 | 1.461 |
| 386.6 | Ag | -0.362 | -0.274 | 0.338 | 0.362 | -0.539 | 0.335 |
| 398.5 | Ag | -0.689 | 0.264 | 0.550 | 0.273 | 0.261 | -0.132 |
| 404.7 | Ag | 0.425 | -1.024 | 0.439 | 0.317 | -0.366 | -0.113 |
| 408.5 | Ag | 0.874 | -0.377 | -0.779 | 0.062 | -0.085 | -0.397 |
| 429.0 | Ag | 0.350 | -0.011 | 0.050 | -0.717 | 0.710 | 1.154 |
| 432.2 | Ag | 0.211 | 0.829 | 0.625 | -0.025 | 0.437 | 0.193 |
| 444.8 | Ag | -1.218 | -1.646 | -0.327 | -0.257 | 0.721 | -0.106 |
| 451.2 | Ag | -0.834 | -1.239 | -1.162 | 0.148 | 0.166 | -0.194 |
| 470.2 | Ag | -0.550 | -0.605 | 0.461 | -0.633 | 0.488 | -0.285 |
| 479.1 | Ag | 1.332 | 0.967 | 1.066 | -0.345 | 0.148 | -0.056 |
| 496.1 | Ag | 1.003 | 0.831 | -0.067 | 0.254 | -1.130 | -0.596 |
| 523.7 | Ag | -0.333 | -0.480 | -0.868 | 0.172 | -0.289 | 0.997 |
| 528.1 | Ag | 0.271 | -0.156 | -0.259 | 0.310 | 0.405 | -0.164 |
| 552.3 | Ag | -1.511 | -0.777 | -2.345 | 0.637 | -1.543 | -0.570 |
| 598.2 | Ag | -0.641 | -0.503 | -1.664 | 0.096 | -0.739 | 1.429 |
| 606.3 | Ag | -2.388 | -2.628 | -0.777 | 0.765 | -0.833 | -0.394 |
| 642.3 | Ag | -2.716 | -1.706 | -0.565 | -0.420 | -0.128 | -0.801 |
| 674.8 | Ag | -1.163 | -1.158 | -1.896 | 1.816 | -0.230 | -0.056 |
| 677.8 | Ag | -1.724 | -1.806 | -1.919 | -2.183 | 0.733 | 1.232 |
| 703.3 | Ag | -0.803 | -2.534 | -0.110 | 0.704 | -0.413 | 0.152 |
| 737.2 | Ag | -0.573 | -0.120 | 0.756 | -1.446 | 1.004 | 0.404 |
| 744.4 | Ag | -5.682 | -8.406 | -7.041 | 0.811 | -0.091 | 0.054 |

## The lines of a powder

A powder sees only a tensor's mean a and its anisotropy γ, summed in squares over any partners. The activity, here for each primitive cell, is 45a² + 7γ², and the depolarisation ratio is 3γ²/(45a² + 4γ²), which is 0.75 unless the mode keeps the whole symmetry. For the strongest line, at 744 cm⁻¹ (Ag), a² = 49.6017 and γ² = 7.5698 Å⁴/amu, so 45a² + 7γ² = 2285.07. A line's area is the activity times (ν₀ − ν)⁴ (n + 1)/ν, where ν₀ is the laser's 18,797 cm⁻¹ and n is the mode's occupation, here 0.029 at 300 K. As the share of the light that is sent straight back, this line's is 303 × 10⁻⁹ per cm and steradian.

| cm⁻¹ | Symmetry | a² | γ² | Activity (Å⁴/amu) | Depolarisation | Area (strongest = 100) | Kinetic energy and motion |
| --- | --- | --- | --- | --- | --- | --- | --- |
| 59.1 | Ag | 0.0222 | 1.25 | 9.75 | 0.63 | 24.6 | Sb 79% |
| 71.0 | Ag | 0.0580 | 1.42 | 12.6 | 0.51 | 22.5 | Sb 75% |
| 76.1 | Ag | 0.0163 | 1.86 | 13.7 | 0.68 | 21.6 | Sb 75% |
| 85.0 | Ag | 0.0210 | 1.50 | 11.4 | 0.65 | 14.7 | Sb 74% |
| 92.4 | Ag | 0 | 1.66 | 11.6 | 0.75 | 12.8 | Sb 77%, O 16% |
| 95.4 | Ag | 0.0120 | 2.80 | 20.2 | 0.72 | 21.0 | Sb 75% |
| 110.4 | Ag | 0.183 | 2.29 | 24.3 | 0.40 | 19.5 | Sb 73% |
| 114.0 | Ag | 0.0329 | 2.90 | 21.8 | 0.67 | 16.5 | Sb 61%, O 18% |
| 117.4 | Ag | 0.832 | 3.51 | 62.0 | 0.20 | 44.6 | Sb 68%, S 25% |
| 119.9 | Ag | 0.641 | 5.66 | 68.4 | 0.33 | 47.3 | Sb 81% |
| 128.0 | Ag | 1.23 | 11.2 | 133 | 0.34 | 82.2 | S 58%, Sb 32% |
| 143.5 | Ag | 0.0443 | 2.66 | 20.6 | 0.63 | 10.4 | Sb 66%, O 16% |
| 152.8 | Ag | 0.837 | 11.1 | 115 | 0.40 | 52.2 | S 50%, Sb 32% |
| 162.0 | Ag | 0.974 | 6.21 | 87.3 | 0.27 | 35.9 | Sb 38%, O 24%, Mg 22% |
| 172.6 | Ag | 3.81 | 0.573 | 175 | 0.01 | 64.7 | Sb 62%, O 28% |
| 179.4 | Ag | 1.75 | 3.25 | 102 | 0.11 | 35.2 | S 75% |
| 195.6 | Ag | 0.185 | 3.26 | 31.2 | 0.46 | 9.3 | Mg 43%, O 30%, S 18% |
| 201.5 | Ag | 0.0569 | 0.493 | 6.01 | 0.33 | 1.7 | Mg 43%, O 43% |
| 214.4 | Ag | 0.500 | 1.59 | 33.6 | 0.17 | 8.7 | Mg 49%, O 35% |
| 224.0 | Ag | 0.225 | 2.80 | 29.7 | 0.39 | 7.2 | Mg 55%, O 34% |
| 235.3 | Ag | 4.62 | 1.56 | 219 | 0.02 | 48.6 | O 42%, Mg 36% |
| 251.7 | Ag | 2.06 | 3.96 | 120 | 0.11 | 24.0 | S 46%, O 27%, Mg 20% |
| 257.2 | Ag | 0.0005 | 0.138 | 0.992 | 0.72 | 0.2 | Mg 46%, O 35%, S 15% |
| 264.0 | Ag | 0.0132 | 0.812 | 6.28 | 0.63 | 1.2 | O 51%, Mg 38% |
| 272.5 | Ag | 0.178 | 1.62 | 19.3 | 0.34 | 3.4 | O 56%, Mg 41% |
| 292.5 | Ag | 0.262 | 3.40 | 35.6 | 0.40 | 5.6 | Mg 40%, O 38%, S 18%; stretches Mg–O |
| 297.0 | Ag | 0.214 | 0.353 | 12.1 | 0.10 | 1.9 | Mg 63%, O 29%; stretches Mg–O |
| 308.5 | Ag | 0.0151 | 0.887 | 6.89 | 0.63 | 1.0 | O 62%, Mg 29%; stretches Mg–O |
| 313.1 | Ag | 0.511 | 7.68 | 76.8 | 0.43 | 11.0 | S 50%, O 23%, Mg 15% |
| 326.5 | Ag | 0.0265 | 0.928 | 7.69 | 0.57 | 1.0 | O 50%, Mg 33%; stretches Mg–O |
| 336.5 | Ag | 2.76 | 1.19 | 133 | 0.03 | 17.0 | O 41%, Mg 40% |
| 343.7 | Ag | 1.83 | 5.96 | 124 | 0.17 | 15.4 | O 67%, S 17% |
| 359.4 | Ag | 0.147 | 1.33 | 15.9 | 0.33 | 1.9 | O 54%, Mg 42% |
| 362.3 | Ag | 3.68 | 3.48 | 190 | 0.06 | 21.9 | O 55%, S 22%, Mg 19% |
| 366.3 | Ag | 4.58 | 13.2 | 299 | 0.15 | 33.9 | S 33%, O 30%, Mg 27% |
| 386.6 | Ag | 0.0099 | 2.03 | 14.7 | 0.71 | 1.5 | O 71%, Mg 24%; stretches Mg–O |
| 398.5 | Ag | 0.0017 | 1.74 | 12.3 | 0.74 | 1.2 | Mg 54%, O 41% |
| 404.7 | Ag | 0.0028 | 2.86 | 20.2 | 0.74 | 2.0 | O 59%, Mg 34% |
| 408.5 | Ag | 0.0088 | 2.74 | 19.6 | 0.72 | 1.9 | O 53%, Mg 42%; stretches Mg–O |
| 429.0 | Ag | 0.0168 | 7.16 | 50.9 | 0.73 | 4.6 | O 67%, Mg 29%; stretches Mg–O |
| 432.2 | Ag | 0.308 | 0.984 | 20.7 | 0.17 | 1.9 | O 72%, Mg 26%; stretches Mg–O |
| 444.8 | Ag | 1.13 | 3.15 | 72.9 | 0.15 | 6.3 | O 74%, Mg 21%; stretches Mg–O |
| 451.2 | Ag | 1.16 | 0.400 | 55.1 | 0.02 | 4.7 | O 81%; stretches Mg–O |
| 470.2 | Ag | 0.0536 | 3.24 | 25.1 | 0.63 | 2.0 | O 63%, Mg 34%; stretches Mg–O |
| 479.1 | Ag | 1.26 | 0.539 | 60.4 | 0.03 | 4.7 | O 69%, Mg 27%; stretches Mg–O |
| 496.1 | Ag | 0.346 | 6.08 | 58.1 | 0.46 | 4.3 | O 85%; stretches Mg–O |
| 523.7 | Ag | 0.314 | 3.55 | 39.0 | 0.38 | 2.7 | O 72%, Mg 25%; stretches Mg–O |
| 528.1 | Ag | 0.0023 | 1.10 | 7.79 | 0.73 | 0.5 | O 68%, Mg 29%; stretches Mg–O |
| 552.3 | Ag | 2.39 | 11.2 | 186 | 0.22 | 11.9 | O 88%; stretches Sb–O |
| 598.2 | Ag | 0.876 | 9.00 | 102 | 0.36 | 5.9 | O 90%; stretches Sb–O and Mg–O |
| 606.3 | Ag | 3.73 | 7.34 | 219 | 0.11 | 12.5 | O 93%; stretches Sb–O |
| 642.3 | Ag | 2.76 | 5.98 | 166 | 0.12 | 8.8 | O 90%; stretches Sb–O and Mg–O |
| 674.8 | Ag | 1.98 | 10.6 | 163 | 0.24 | 8.1 | O 92%; stretches Sb–O and Mg–O |
| 677.8 | Ag | 3.30 | 20.5 | 292 | 0.27 | 14.4 | O 93%; stretches Sb–O |
| 703.3 | Ag | 1.32 | 6.75 | 107 | 0.23 | 5.0 | O 94%; stretches Sb–O |
| 737.2 | Ag | 0.0004 | 11.2 | 78.1 | 0.75 | 3.5 | O 90%; stretches Sb–O and Mg–O |
| 744.4 | Ag | 49.6 | 7.57 | 2285 | 0.01 | 100.0 | O 93%; stretches Sb–O |

The Raman tensors are static ones, which hold for a laser well below the crystal's electronic transitions. On its k-mesh, r²SCAN+rVV10 gives a gap of 2.77 eV and a smallest direct gap of 2.80 eV. The r²SCAN run for the field gives a gap of 2.81 eV on its own mesh. The laser's 2.33 eV is 0.44 eV below the smallest calculated gap, where the approach to resonance can already strengthen some lines more than others.

These gaps are only a guide to where absorption starts, since semilocal functionals tend to make gaps too small, a k-mesh can miss the band edges, and excitons are left out. The modes' frequencies and symmetries don't depend on the laser, but the strengths are those of scattering far from resonance, and a spectrum measured with this laser may have different ones.

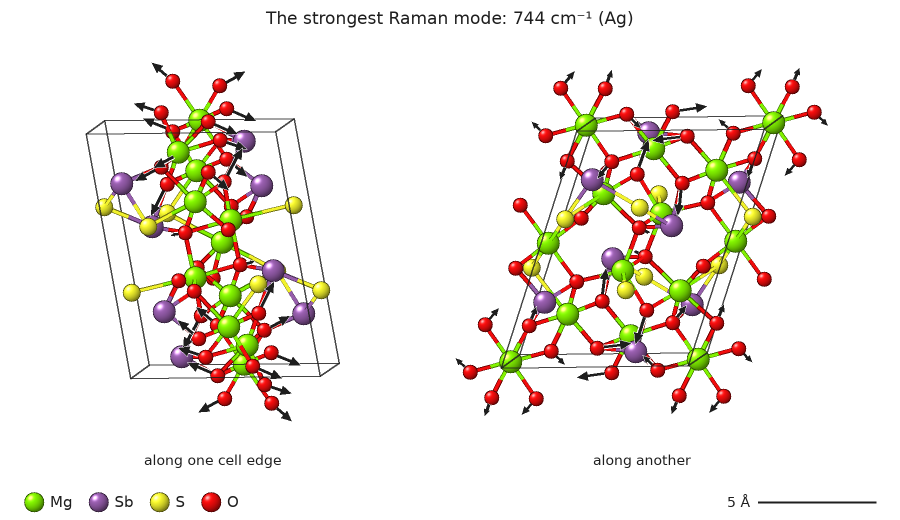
The strongest Raman mode of polymorph S1 of Mg5Sb4S2O9, at 744 cm⁻¹ (Ag). Its kinetic energy and motion: O 93%; stretches Sb–O. The arrows give the atoms' displacements, much enlarged and seen along two edges of the cell. Those under 15% of the largest are left out.

With each line a Lorentzian of 6 cm⁻¹, an assumed width, the spectrum's peaks are as follows, in % of the tallest.

| cm⁻¹ | Height |
| --- | --- |
| 59 | 27.6 |
| 72 | 31.9 |
| 76 | 31.9 |
| 85 | 23.4 |
| 95 | 33.8 |
| 119 | 94.5 |
| 128 | 94.4 |
| 144 | 22.2 |
| 153 | 60.7 |
| 162 | 48.4 |
| 173 | 75.2 |
| 179 | 49.0 |
| 196 | 13.6 |
| 214 | 11.9 |
| 224 | 12.4 |
| 235 | 50.6 |
| 252 | 26.4 |
| 272 | 5.0 |
| 292 | 7.3 |
| 313 | 12.4 |
| 337 | 20.4 |
| 344 | 19.5 |
| 366 | 43.0 |
| 386 | 3.1 |
| 399 | 2.7 |
| 405 | 3.7 |
| 429 | 6.2 |
| 445 | 7.7 |
| 451 | 6.3 |
| 470 | 3.0 |
| 479 | 5.3 |
| 496 | 4.7 |
| 524 | 3.2 |
| 552 | 12.1 |
| 598 | 7.7 |
| 606 | 13.4 |
| 642 | 9.2 |
| 677 | 19.1 |
| 703 | 5.9 |
| 744 | 100.0 |

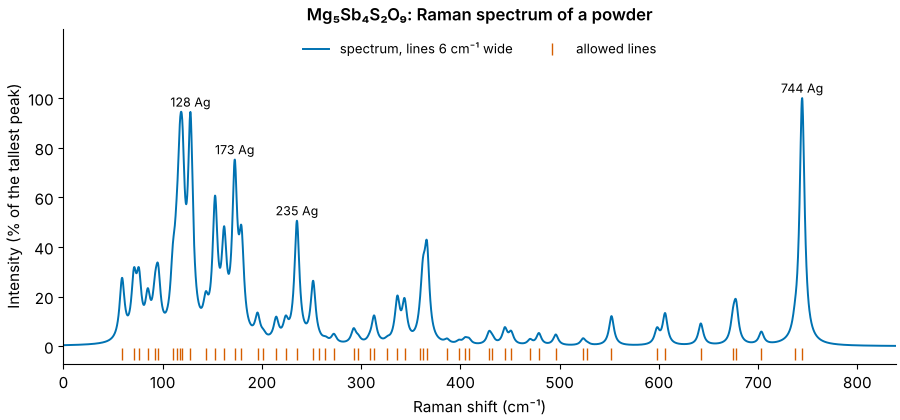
The Stokes Raman spectrum of a powder of polymorph S1 of Mg5Sb4S2O9, for a laser at 532 nm and 300 K, with resonance left out, with an assumed width of 6 cm⁻¹. The ticks mark every real line that symmetry allows.

## Error bars

The program's estimate of 0.185 Å² is 1% of the largest slope, 29 Å². An area goes as a slope's square, so the strongest lines' areas are within about 2%, and weak lines' less well.

The error bars are numerical, and rounded up. They leave out the functional's own error, which is usually the larger, and all effects of temperature.

```
Our DFT code, r²SCAN, the Raman tensors by third-order perturbation theory: 40 atoms (P-1 at rest), 3×3×3 k-points, 500 eV, 20 s on one NVIDIA H100 GPU
```

## Limits

The polarisability is the static one. Widths are assumed, and overtones and longitudinal lines are left out.
